# Charges and bonding: La2GaCu10Si5Sb6, polymorph F1

La2GaCu10Si5Sb6 is treated as an alloy, with no charges.

Values are for ordering F1-1 (Cm) alone. It stands for 100% of this polymorph's weight at 300 K, which includes any orderings that have no DFT of their own.

Bader's analysis divides space at the surfaces across which the electron density has no gradient, so that each nucleus has a basin. The basins were found in the density of all electrons, rebuilt from the projector-augmented waves, with the weights of Yu and Trinkle in critic2. The smooth valence density was then added up in them, since a grid can't resolve the cusps at the nuclei.

The cell has 24 atoms, and these vectors in Å, which fix the axes x, y and z and all fractional coordinates: a₁ = (0.0000, -4.1317, 0.0000); a₂ = (-5.7775, 2.0658, -0.0003); a₃ = (1.4851, 0.0000, -18.2875). The density is that of r²SCAN+rVV10 in VASP at 600 eV, on a 9×6×2 mesh of k-points, and is tabulated on a grid of 72×108×320 points.

```
       N       E                     dE             d eps       ncg     rms          rms(c)
DAV:   1    -0.389799181818E+03   -0.38980E+03   -0.25098E+01 29912   0.124E+02    0.253E+01
DAV:   2    -0.508424001993E+03   -0.11862E+03   -0.10901E+02 29656   0.172E+02    0.136E+02
DAV:   3    -0.382462978830E+03    0.12596E+03   -0.20588E+02 25856   0.519E+02    0.344E+01
DAV:   4    -0.379961572891E+03    0.25014E+01   -0.35554E+01 31424   0.804E+01    0.191E+01
DAV:   5    -0.377521496246E+03    0.24401E+01   -0.64272E+00 28704   0.324E+01    0.149E+01
DAV:   6    -0.377202983598E+03    0.31851E+00   -0.35060E+00 27616   0.250E+01    0.116E+01
DAV:   7    -0.375820827947E+03    0.13822E+01   -0.23032E+00 27488   0.225E+01    0.632E+00
DAV:   8    -0.375346994910E+03    0.47383E+00   -0.22459E+00 30144   0.184E+01    0.504E+00
DAV:   9    -0.375500513612E+03   -0.15352E+00   -0.96531E-01 28504   0.128E+01    0.467E+00
DAV:  10    -0.375526538406E+03   -0.26025E-01   -0.32923E-01 31616   0.406E+00    0.417E+00
DAV:  11    -0.375509777314E+03    0.16761E-01   -0.90095E-02 31584   0.291E+00    0.413E+00
DAV:  12    -0.375487611457E+03    0.22166E-01   -0.35396E-02 31616   0.148E+00    0.403E+00
DAV:  13    -0.375523880934E+03   -0.36269E-01   -0.15529E-02 29848   0.154E+00    0.433E+00
DAV:  14    -0.375114496173E+03    0.40938E+00   -0.41945E-01 28456   0.837E+00    0.296E+00
DAV:  15    -0.375063717263E+03    0.50779E-01   -0.27296E-01 31264   0.386E+00    0.287E+00
DAV:  16    -0.375053602068E+03    0.10115E-01   -0.10173E-01 31552   0.328E+00    0.258E+00
DAV:  17    -0.375031258308E+03    0.22344E-01   -0.50976E-02 30088   0.257E+00    0.172E+00
DAV:  18    -0.375024769204E+03    0.64891E-02   -0.40099E-02 31616   0.172E+00    0.150E+00
DAV:  19    -0.375021163055E+03    0.36061E-02   -0.24285E-02 31616   0.129E+00    0.115E+00
DAV:  20    -0.375018725779E+03    0.24373E-02   -0.92152E-03 30320   0.127E+00    0.925E-01
DAV:  21    -0.375011170139E+03    0.75556E-02   -0.13218E-02 30384   0.158E+00    0.109E+00
DAV:  22    -0.375011048497E+03    0.12164E-03   -0.13375E-02 30352   0.109E+00    0.147E+00
DAV:  23    -0.375011872760E+03   -0.82426E-03   -0.64722E-03 28512   0.728E-01    0.122E+00
DAV:  24    -0.375012265774E+03   -0.39301E-03   -0.14567E-03 27872   0.367E-01    0.969E-01
DAV:  25    -0.375012334847E+03   -0.69073E-04   -0.10772E-03 29176   0.247E-01    0.833E-01
DAV:  26    -0.375012468897E+03   -0.13405E-03   -0.52916E-04 26720   0.218E-01    0.690E-01
DAV:  27    -0.375012880294E+03   -0.41140E-03   -0.43801E-04 26160   0.196E-01    0.622E-01
DAV:  28    -0.375011872351E+03    0.10079E-02   -0.87756E-04 27952   0.531E-01    0.423E-01
DAV:  29    -0.375011446679E+03    0.42567E-03   -0.10468E-03 30888   0.299E-01    0.327E-01
DAV:  30    -0.375011280021E+03    0.16666E-03   -0.51082E-04 28088   0.203E-01    0.344E-01
DAV:  31    -0.375011072394E+03    0.20763E-03   -0.39706E-04 27312   0.167E-01    0.300E-01
DAV:  32    -0.375010815840E+03    0.25655E-03   -0.35312E-04 28288   0.175E-01    0.297E-01
DAV:  33    -0.375010434008E+03    0.38183E-03   -0.40185E-04 27784   0.264E-01    0.312E-01
DAV:  34    -0.375010384262E+03    0.49746E-04   -0.48326E-04 27608   0.168E-01    0.308E-01
DAV:  35    -0.375010391046E+03   -0.67843E-05   -0.19636E-04 23736   0.121E-01    0.318E-01
DAV:  36    -0.375010388794E+03    0.22521E-05   -0.60045E-05 18448   0.691E-02
   1 F= -.37501039E+03 E0= -.37499261E+03  d E =-.355599E-01
```

This is critic2's table, with the atoms in order of atomic number. Volumes are in bohr³, each of 0.14818 Å³. The last column has the valence electrons in each basin, and the columns cp, ncp and mult, which label the sites, aren't used. Nor are Pop and Lap, the sums of the whole density and its Laplacian, which the cusps spoil.

```
* Integrated atomic properties
# Integrable properties 1 to 4
# Id   cp   ncp   Name  Z   mult     Volume            Pop             Lap          electrons
  1    1    1      Si   14  --   1.06207548E+02  1.38682839E+01 -8.98661827E-02  3.86861487E+00
  2    2    2      Si   14  --   9.99683849E+01  1.42571317E+01  1.33446226E-01  3.90853035E+00
  3    3    3      Si   14  --   1.16728650E+02  1.41212871E+01 -9.55185501E-02  4.25645605E+00
  4    4    4      Si   14  --   1.06270244E+02  1.37719887E+01  3.15826693E-03  3.92285477E+00
  5    5    5      Si   14  --   1.01545637E+02  1.39248443E+01  1.86329025E-01  3.96001199E+00
  6    6    6      Cu   29  --   8.59158179E+01  2.80188011E+01 -6.71913323E-01  1.10723323E+01
  7    7    7      Cu   29  --   8.98931117E+01  2.99717957E+01  2.33174091E-01  1.10709779E+01
  8    8    8      Cu   29  --   8.88938258E+01  2.82601099E+01  9.68296935E-02  1.10957217E+01
  9    9    9      Cu   29  --   1.04899922E+02  2.81650535E+01  9.87415138E-02  1.12585095E+01
  10   10   10     Cu   29  --   9.91872082E+01  2.87050537E+01  1.39952493E-01  1.11855371E+01
  11   11   11     Cu   29  --   9.88347648E+01  2.93563036E+01 -6.06330614E-02  1.13405076E+01
  12   12   12     Cu   29  --   9.09187065E+01  2.89471321E+01  1.30348729E+00  1.10915126E+01
  13   13   13     Cu   29  --   8.53894166E+01  2.85165845E+01 -1.55960781E+00  1.10565929E+01
  14   14   14     Cu   29  --   8.44399406E+01  2.80533307E+01 -1.87919251E-01  1.10985729E+01
  15   15   15     Cu   29  --   9.52163183E+01  2.80541222E+01  9.77832253E-01  1.12016405E+01
  16   16   16     Ga   31  --   1.15938622E+02  2.98876474E+01 -2.45453565E-01  1.29894979E+01
  17   17   17     Sb   51  --   1.90111828E+02  5.60790712E+01  2.01914927E+00  1.52333759E+01
  18   18   18     Sb   51  --   1.65508758E+02  5.14674596E+01 -7.66347832E-01  1.51464907E+01
  19   19   19     Sb   51  --   1.71437581E+02  4.96858433E+01  1.48336387E-01  1.53663231E+01
  20   20   20     Sb   51  --   1.94033482E+02  4.98115541E+01 -2.47866054E+00  1.52682626E+01
  21   21   21     Sb   51  --   1.56425053E+02  5.08229145E+01  7.40885046E-01  1.48396294E+01
  22   22   22     Sb   51  --   1.93507190E+02  5.17088137E+01 -1.20823963E-01  1.57238696E+01
  23   23   23     La   57  --   1.53717478E+02  5.38441635E+01 -2.46959083E-01  9.52272869E+00
  24   24   24     La   57  --   1.50949611E+02  5.41019598E+01  4.42381616E-01  9.52145122E+00
------------------------------------------------------------------------------------------------
  Sum                            2.94593910E+03  8.03401250E+02 -9.14707199E-12  2.55000002E+02
```

critic2 took 5.0 s, reading the grids included, with 16 threads (AMD EPYC).

The basins hold 255.000 of the cell's 255 valence electrons, and fill 436.54 of its 436.54 Å³. An atom's charge is the valence count that the calculation gives it, less the electrons N in its basin. Its radius is that of a sphere of the basin's volume.

| Site | Atoms | Fractional position | Valence | N | Charge (e) | Volume (Å³) | Radius (Å) |
| --- | --- | --- | --- | --- | --- | --- | --- |
| La1 | 1 | 0.041 0.081 0.905 | 11 | 9.523 | +1.477 | 22.78 | 1.76 |
| La2 | 1 | 0.206 0.411 0.131 | 11 | 9.521 | +1.479 | 22.37 | 1.75 |
| Ga | 1 | 0.657 0.313 0.261 | 13 | 12.989 | +0.011 | 17.18 | 1.60 |
| Si1 | 1 | 0.127 0.255 0.616 | 4 | 3.869 | +0.131 | 15.74 | 1.55 |
| Si2 | 1 | 0.918 0.836 0.622 | 4 | 3.909 | +0.091 | 14.81 | 1.52 |
| Si3 | 1 | 0.524 0.048 0.042 | 4 | 4.256 | -0.256 | 17.30 | 1.60 |
| Si4 | 1 | 0.399 0.798 0.542 | 4 | 3.923 | +0.077 | 15.75 | 1.55 |
| Si5 | 1 | 0.608 0.216 0.535 | 4 | 3.960 | +0.040 | 15.05 | 1.53 |
| Cu1 | 1 | 0.632 0.264 0.402 | 11 | 11.072 | -0.072 | 12.73 | 1.45 |
| Cu2 | 1 | 0.458 0.915 0.305 | 11 | 11.071 | -0.071 | 13.32 | 1.47 |
| Cu3 | 1 | 0.817 0.635 0.496 | 11 | 11.096 | -0.096 | 13.17 | 1.47 |
| Cu4 | 1 | 0.355 0.710 0.964 | 11 | 11.258 | -0.258 | 15.54 | 1.55 |
| Cu5 | 1 | 0.939 0.877 0.071 | 11 | 11.185 | -0.185 | 14.70 | 1.52 |
| Cu6 | 1 | 0.504 0.007 0.166 | 11 | 11.341 | -0.341 | 14.65 | 1.52 |
| Cu7 | 1 | 0.708 0.416 0.661 | 11 | 11.091 | -0.091 | 13.47 | 1.48 |
| Cu8 | 1 | 0.339 0.677 0.671 | 11 | 11.057 | -0.057 | 12.65 | 1.45 |
| Cu9 | 1 | 0.187 0.374 0.485 | 11 | 11.099 | -0.099 | 12.51 | 1.44 |
| Cu10 | 1 | 0.895 0.790 0.752 | 11 | 11.202 | -0.202 | 14.11 | 1.50 |
| Sb1 | 1 | 0.554 0.109 0.763 | 15 | 15.233 | -0.233 | 28.17 | 1.89 |
| Sb2 | 1 | 0.248 0.497 0.344 | 15 | 15.146 | -0.146 | 24.53 | 1.80 |
| Sb3 | 1 | 0.900 0.801 0.214 | 15 | 15.366 | -0.366 | 25.40 | 1.82 |
| Sb4 | 1 | 0.308 0.616 0.822 | 15 | 15.268 | -0.268 | 28.75 | 1.90 |
| Sb5 | 1 | 0.977 0.954 0.400 | 15 | 14.840 | +0.160 | 23.18 | 1.77 |
| Sb6 | 1 | 0.732 0.463 0.990 | 15 | 15.724 | -0.724 | 28.67 | 1.90 |

For an error bar the charges were found again in r²SCAN with lighter settings: 500 eV, a 6×4×2 mesh, a grid of 60×90×256 points and no rVV10.

```
* Integrated atomic properties
# Integrable properties 1 to 4
# Id   cp   ncp   Name  Z   mult     Volume            Pop             Lap          electrons
  1    1    1      Si   14  --   1.06658494E+02  1.36703389E+01 -8.74970720E-02  3.88341004E+00
  2    2    2      Si   14  --   1.00407001E+02  1.44003535E+01  3.97510734E-01  3.92888061E+00
  3    3    3      Si   14  --   1.17127953E+02  1.41490777E+01  8.99607841E-02  4.27575566E+00
  4    4    4      Si   14  --   1.06700621E+02  1.46588512E+01  2.14599988E-01  3.93884122E+00
  5    5    5      Si   14  --   1.01898068E+02  1.38135465E+01 -2.63224376E+00  3.97658276E+00
  6    6    6      Cu   29  --   8.55677884E+01  3.31233936E+01 -2.02934339E+00  1.10598900E+01
  7    7    7      Cu   29  --   8.96381673E+01  2.81047554E+01 -9.12386749E-02  1.10618449E+01
  8    8    8      Cu   29  --   8.86499802E+01  3.69984138E+01 -7.69729732E+00  1.10836217E+01
  9    9    9      Cu   29  --   1.04675794E+02  2.94879122E+01  4.93368387E-01  1.12494547E+01
  10   10   10     Cu   29  --   9.90615497E+01  2.86525234E+01 -8.21783355E-01  1.11786462E+01
  11   11   11     Cu   29  --   9.85002636E+01  2.79189043E+01 -7.78545628E-01  1.13279692E+01
  12   12   12     Cu   29  --   9.06483641E+01  2.80310808E+01 -1.97866697E+00  1.10790965E+01
  13   13   13     Cu   29  --   8.50014484E+01  2.88754000E+01  1.37562354E+00  1.10419381E+01
  14   14   14     Cu   29  --   8.40410169E+01  2.80035337E+01  1.02626124E+01  1.10828289E+01
  15   15   15     Cu   29  --   9.50713015E+01  2.80256054E+01 -1.94254294E-01  1.11918191E+01
  16   16   16     Ga   31  --   1.16002911E+02  3.01936499E+01  7.36422616E-01  1.29935513E+01
  17   17   17     Sb   51  --   1.90285902E+02  4.98024692E+01  1.66077216E+00  1.52386174E+01
  18   18   18     Sb   51  --   1.65633919E+02  5.34639577E+01 -6.81580621E-01  1.51493155E+01
  19   19   19     Sb   51  --   1.71664608E+02  5.33197650E+01  1.85127909E+00  1.53740501E+01
  20   20   20     Sb   51  --   1.93914997E+02  4.89132756E+01 -1.00227234E+00  1.52708767E+01
  21   21   21     Sb   51  --   1.56694725E+02  4.87589682E+01  2.56846902E+00  1.48475190E+01
  22   22   22     Sb   51  --   1.93919226E+02  4.98586785E+01 -5.99997416E-01  1.57337739E+01
  23   23   23     La   57  --   1.53334378E+02  5.26618017E+01  2.36812919E-01  9.51355007E+00
  24   24   24     La   57  --   1.50840623E+02  5.33385740E+01 -1.29271076E+00  9.51816959E+00
------------------------------------------------------------------------------------------------
  Sum                            2.94593910E+03  8.08224830E+02  1.07054365E-11  2.55000003E+02
```

critic2 took 3.2 s, reading the grids included, with 16 threads (AMD EPYC).

The error bar is the size of the change in each element's mean. It covers the settings, but neither the functional nor the choice of how to divide space.

| Element | First run (e) | Lighter settings (e) | ± |
| --- | --- | --- | --- |
| La | +1.478 | +1.484 | 0.006 |
| Ga | +0.011 | +0.006 | 0.004 |
| Si | +0.017 | -0.001 | 0.017 |
| Cu | -0.147 | -0.136 | 0.011 |
| Sb | -0.263 | -0.269 | 0.006 |

Hirshfeld's rule divides space otherwise. It shares the density at each point among the atoms in proportion to their free, neutral densities, and usually gives smaller charges. Here it was applied to the smooth valence density of the first run.

```
* Integrated atomic properties
# Integrable properties 1 to 4
# Id   cp   ncp   Name  Z   mult     Volume            Pop             Lap          electrons
  1    1    1      Si   14  --   1.11058353E+02  1.40757831E+01  1.31744713E+00  4.07732471E+00
  2    2    2      Si   14  --   1.04594169E+02  1.44439263E+01  1.50059927E+00  4.09651406E+00
  3    3    3      Si   14  --   1.09862540E+02  1.40323000E+01  1.47237644E+00  4.18493801E+00
  4    4    4      Si   14  --   1.09439371E+02  1.39395747E+01  1.27859184E+00  4.09173451E+00
  5    5    5      Si   14  --   1.04375745E+02  1.40625980E+01  1.45868522E+00  4.09895189E+00
  6    6    6      Cu   29  --   8.37018184E+01  2.78853834E+01 -1.09293211E+00  1.09448587E+01
  7    7    7      Cu   29  --   8.71337706E+01  2.98311137E+01 -1.22172548E+00  1.09392956E+01
  8    8    8      Cu   29  --   8.51231579E+01  2.80858872E+01 -1.49312498E+00  1.09223366E+01
  9    9    9      Cu   29  --   9.26236382E+01  2.78163840E+01 -1.75131406E+00  1.09201433E+01
  10   10   10     Cu   29  --   8.94850002E+01  2.84130346E+01 -1.69757899E+00  1.09012596E+01
  11   11   11     Cu   29  --   8.64625798E+01  2.89552277E+01 -1.69273741E+00  1.09492451E+01
  12   12   12     Cu   29  --   8.71704155E+01  2.87720247E+01 -1.49425414E+00  1.09171690E+01
  13   13   13     Cu   29  --   8.31736751E+01  2.83772561E+01 -1.36639202E+00  1.09183394E+01
  14   14   14     Cu   29  --   8.13518294E+01  2.78781493E+01 -1.39834133E+00  1.09249127E+01
  15   15   15     Cu   29  --   8.86542110E+01  2.77997785E+01 -1.30826706E+00  1.09541612E+01
  16   16   16     Ga   31  --   1.15830753E+02  2.99522249E+01  1.89125476E-01  1.30486314E+01
  17   17   17     Sb   51  --   1.75967373E+02  5.58596101E+01  1.90993742E-01  1.50135115E+01
  18   18   18     Sb   51  --   1.59114956E+02  5.13659577E+01  7.10528598E-01  1.50414961E+01
  19   19   19     Sb   51  --   1.57211570E+02  4.93838487E+01  5.49552818E-01  1.50635204E+01
  20   20   20     Sb   51  --   1.78397465E+02  4.95762024E+01  3.28207669E-01  1.50322432E+01
  21   21   21     Sb   51  --   1.59358871E+02  5.09624108E+01  9.93350032E-01  1.49715303E+01
  22   22   22     Sb   51  --   1.63740374E+02  5.10536177E+01 -2.79448916E-01  1.50712492E+01
  23   23   23     La   57  --   2.21535308E+02  5.53142333E+01  2.30999855E+00  1.09630770E+01
  24   24   24     La   57  --   2.10572155E+02  5.55647229E+01  2.49665971E+00  1.09535587E+01
------------------------------------------------------------------------------------------------
  Sum                            2.94593910E+03  8.03401250E+02 -1.88197014E-10  2.55000002E+02
```

critic2 took 16.6 s, reading the grids included, with 16 threads (AMD EPYC).

| Element | Valence | Mean N | Hirshfeld charge (e) | Bader charge (e) |
| --- | --- | --- | --- | --- |
| La | 11 | 10.958 | +0.042 | +1.478 |
| Ga | 13 | 13.049 | -0.049 | +0.011 |
| Si | 4 | 4.110 | -0.110 | +0.017 |
| Cu | 11 | 10.929 | +0.071 | -0.147 |
| Sb | 15 | 15.032 | -0.032 | -0.263 |

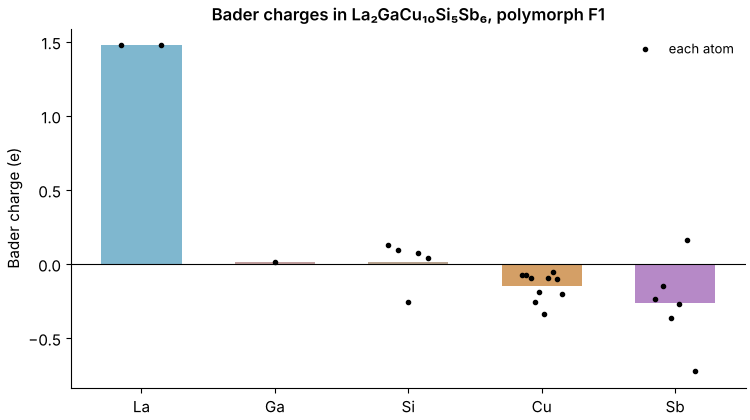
The Bader charge of each atom (dots) and each element's mean (bars).

Neighbours are pairs with no third atom in the sphere that they span, and within 1.2 times either atom's nearest distance, with each distance scaled by the two covalent radii. A contact with under a fifth of the density of the densest one between the same elements is left out, as is one whose line dips twice. Along each pair's straight line the density of all electrons was interpolated, and its least value found. That lies close to the bond critical point of an unbent bond. It is low where closed shells touch, and higher where electrons are shared. Its place divides the distance into two radii.

| Pair | Distance (Å) | In the cell | Least density (e/Å³) | First radius (Å) | Second radius (Å) |
| --- | --- | --- | --- | --- | --- |
| Si4–Si5 | 2.431 | 1 | 0.517 | 1.19 | 1.24 |
| Si1–Si2 | 2.432 | 1 | 0.522 | 1.22 | 1.22 |
| Si2–Si4 | 2.529 | 2 | 0.400 | 1.26 | 1.26 |
| Si1–Si5 | 2.543 | 2 | 0.389 | 1.27 | 1.27 |
| Si3–Sb6 | 2.653 | 1 | 0.389 | 1.19 | 1.46 |
| Cu6–Si3 | 2.300 | 1 | 0.469 | 1.20 | 1.10 |
| Cu4–Si3 | 2.324 | 1 | 0.455 | 1.19 | 1.14 |
| Cu5–Si3 | 2.368 | 2 | 0.423 | 1.21 | 1.16 |
| Cu7–Si1 | 2.386 | 2 | 0.421 | 1.19 | 1.19 |
| Cu3–Si4 | 2.400 | 2 | 0.414 | 1.20 | 1.20 |
| Cu10–Si2 | 2.416 | 1 | 0.392 | 1.21 | 1.21 |
| Cu8–Si2 | 2.460 | 2 | 0.371 | 1.23 | 1.23 |
| Cu9–Si5 | 2.460 | 2 | 0.372 | 1.23 | 1.23 |
| Cu1–Si5 | 2.468 | 1 | 0.360 | 1.23 | 1.23 |
| Cu7–Si5 | 2.498 | 1 | 0.355 | 1.25 | 1.25 |
| Cu3–Si2 | 2.503 | 1 | 0.352 | 1.25 | 1.25 |
| Cu8–Si4 | 2.517 | 1 | 0.345 | 1.26 | 1.26 |
| Cu9–Si1 | 2.541 | 1 | 0.335 | 1.27 | 1.27 |
| Cu8–Si1 | 2.569 | 1 | 0.325 | 1.23 | 1.34 |
| Cu3–Si5 | 2.576 | 1 | 0.303 | 1.29 | 1.29 |
| Cu7–Si2 | 2.582 | 1 | 0.302 | 1.29 | 1.29 |
| Cu9–Si4 | 2.585 | 1 | 0.319 | 1.24 | 1.34 |
| Ga–Sb2 | 2.728 | 2 | 0.340 | 1.25 | 1.47 |
| Ga–Cu6 | 2.379 | 1 | 0.404 | 1.21 | 1.17 |
| Ga–Cu2 | 2.501 | 1 | 0.314 | 1.25 | 1.25 |
| Ga–Cu1 | 2.633 | 1 | 0.265 | 1.32 | 1.32 |
| Cu2–Sb2 | 2.572 | 1 | 0.387 | 1.18 | 1.39 |
| Cu4–Sb6 | 2.575 | 2 | 0.368 | 1.18 | 1.39 |
| Cu6–Sb3 | 2.576 | 2 | 0.370 | 1.18 | 1.39 |
| Cu4–Sb4 | 2.621 | 1 | 0.353 | 1.21 | 1.42 |
| Cu3–Sb5 | 2.643 | 1 | 0.347 | 1.19 | 1.45 |
| Cu10–Sb4 | 2.677 | 2 | 0.331 | 1.23 | 1.45 |
| Cu7–Sb1 | 2.679 | 1 | 0.325 | 1.21 | 1.47 |
| Cu5–Sb3 | 2.687 | 1 | 0.304 | 1.24 | 1.45 |
| Cu2–Sb5 | 2.699 | 2 | 0.317 | 1.24 | 1.46 |
| Cu5–Sb6 | 2.709 | 1 | 0.290 | 1.22 | 1.49 |
| Cu2–Sb3 | 2.710 | 2 | 0.304 | 1.22 | 1.49 |
| Cu1–Sb2 | 2.733 | 2 | 0.293 | 1.26 | 1.48 |
| Cu1–Sb5 | 2.733 | 2 | 0.298 | 1.26 | 1.48 |
| Cu9–Sb2 | 2.750 | 1 | 0.283 | 1.24 | 1.51 |
| Cu10–Sb1 | 2.764 | 2 | 0.288 | 1.27 | 1.49 |
| Cu9–Sb5 | 2.781 | 1 | 0.269 | 1.28 | 1.50 |
| Cu8–Sb4 | 2.824 | 1 | 0.248 | 1.30 | 1.52 |
| Cu8–Sb1 | 2.890 | 1 | 0.227 | 1.33 | 1.56 |
| Cu3–Cu9 | 2.555 | 2 | 0.277 | 1.28 | 1.28 |
| Cu7–Cu8 | 2.558 | 2 | 0.277 | 1.28 | 1.28 |
| Cu1–Cu2 | 2.577 | 1 | 0.271 | 1.29 | 1.29 |
| Cu10–Cu8 | 2.592 | 2 | 0.263 | 1.30 | 1.30 |
| Cu1–Cu9 | 2.616 | 2 | 0.255 | 1.31 | 1.31 |
| Cu10–Cu7 | 2.622 | 1 | 0.244 | 1.31 | 1.31 |
| Cu1–Cu3 | 2.635 | 1 | 0.239 | 1.32 | 1.32 |
| Cu2–Cu6 | 2.655 | 1 | 0.245 | 1.33 | 1.33 |
| Cu5–Cu6 | 2.763 | 2 | 0.229 | 1.38 | 1.38 |
| Cu4–Cu5 | 2.957 | 2 | 0.184 | 1.48 | 1.48 |
| Sb1–Sb4 | 3.131 | 1 | 0.216 | 1.57 | 1.57 |
| La1–Si3 | 3.278 | 2 | 0.145 | 1.64 | 1.64 |
| La2–Si3 | 3.286 | 2 | 0.146 | 1.64 | 1.64 |
| La1–Sb6 | 3.326 | 2 | 0.165 | 1.60 | 1.73 |
| La2–Sb3 | 3.328 | 2 | 0.163 | 1.60 | 1.73 |
| La2–Sb6 | 3.341 | 2 | 0.164 | 1.60 | 1.74 |
| La1–Sb1 | 3.342 | 2 | 0.169 | 1.60 | 1.74 |
| La1–Sb4 | 3.551 | 1 | 0.115 | 1.67 | 1.88 |
| La1–Sb4 | 3.622 | 2 | 0.111 | 1.70 | 1.92 |
| La2–Sb2 | 3.886 | 1 | 0.082 | 1.79 | 2.10 |
| La2–Ga | 3.232 | 2 | 0.143 | 1.65 | 1.58 |
| La1–Cu10 | 3.155 | 1 | 0.150 | 1.64 | 1.51 |
| La2–Cu5 | 3.191 | 1 | 0.141 | 1.66 | 1.53 |
| La2–Cu6 | 3.217 | 2 | 0.146 | 1.64 | 1.58 |
| La1–Cu4 | 3.233 | 2 | 0.138 | 1.65 | 1.58 |
| La1–Cu5 | 3.364 | 1 | 0.115 | 1.72 | 1.65 |
| La2–Cu6 | 3.452 | 1 | 0.103 | 1.76 | 1.69 |
| La2–Cu4 | 3.635 | 1 | 0.082 | 1.82 | 1.82 |
| La2–Cu5 | 3.635 | 2 | 0.083 | 1.82 | 1.82 |
| La1–Cu4 | 3.708 | 1 | 0.083 | 1.82 | 1.89 |
| La1–La1 | 4.132 | 1 | 0.061 | 2.07 | 2.07 |
| La2–La2 | 4.132 | 1 | 0.060 | 2.07 | 2.07 |
| La1–La2 | 4.432 | 1 | 0.059 | 2.22 | 2.22 |

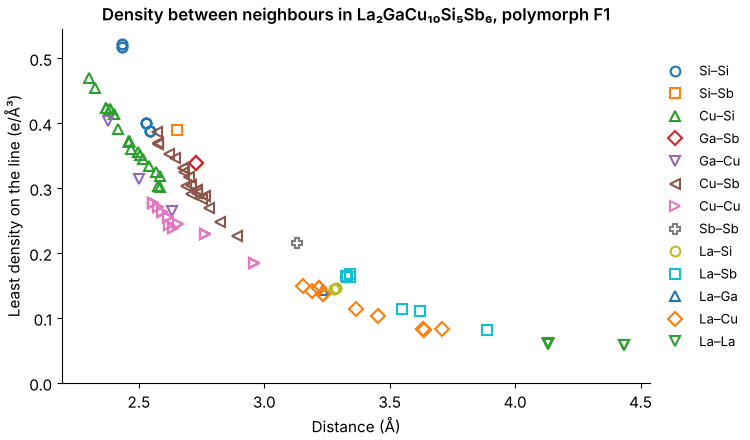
The least electron density on the straight line between each pair of neighbours, against their distance.

This is the density in e/Å³ along the densest contact of each pair of elements, against the share of the way from the first atom to the second.

| Share | Si–Si, 2.43 Å | Si–Sb, 2.65 Å | Cu–Si, 2.30 Å | Ga–Sb, 2.73 Å | Ga–Cu, 2.38 Å | Cu–Sb, 2.57 Å | Cu–Cu, 2.55 Å | Sb–Sb, 3.13 Å | La–Si, 3.29 Å | La–Sb, 3.34 Å | La–Ga, 3.23 Å | La–Cu, 3.15 Å | La–La, 4.13 Å |
| --- | --- | --- | --- | --- | --- | --- | --- | --- | --- | --- | --- | --- | --- |
| 0.15 | 9.11 | 6.16 | 27.7 | 17.4 | 28 | 20.5 | 20.9 | 15.5 | 10.7 | 9.84 | 11.6 | 12.9 | 3.88 |
| 0.20 | 2.31 | 1.45 | 11.1 | 4.81 | 9.19 | 7.03 | 7.24 | 4.71 | 3.17 | 3.02 | 3.34 | 3.64 | 1.64 |
| 0.25 | 0.881 | 0.601 | 4.24 | 1.57 | 3.13 | 2.5 | 2.56 | 1.52 | 1.65 | 1.6 | 1.75 | 1.88 | 0.731 |
| 0.30 | 0.616 | 0.458 | 1.8 | 0.713 | 1.31 | 1.07 | 1.07 | 0.661 | 0.881 | 0.847 | 0.951 | 1.05 | 0.304 |
| 0.35 | 0.564 | 0.419 | 0.944 | 0.452 | 0.724 | 0.593 | 0.558 | 0.387 | 0.452 | 0.438 | 0.497 | 0.558 | 0.139 |
| 0.40 | 0.541 | 0.398 | 0.624 | 0.362 | 0.517 | 0.429 | 0.366 | 0.278 | 0.245 | 0.247 | 0.268 | 0.304 | 0.0823 |
| 0.45 | 0.527 | 0.389 | 0.507 | 0.34 | 0.431 | 0.387 | 0.294 | 0.229 | 0.164 | 0.178 | 0.171 | 0.191 | 0.0649 |
| 0.50 | 0.522 | 0.399 | 0.471 | 0.351 | 0.404 | 0.405 | 0.277 | 0.216 | 0.146 | 0.172 | 0.144 | 0.153 | 0.0612 |
| 0.55 | 0.528 | 0.439 | 0.473 | 0.397 | 0.424 | 0.469 | 0.295 | 0.232 | 0.163 | 0.204 | 0.154 | 0.156 | 0.0649 |
| 0.60 | 0.543 | 0.531 | 0.49 | 0.493 | 0.525 | 0.596 | 0.369 | 0.283 | 0.201 | 0.269 | 0.191 | 0.192 | 0.0823 |
| 0.65 | 0.567 | 0.768 | 0.519 | 0.706 | 0.798 | 0.897 | 0.565 | 0.394 | 0.258 | 0.379 | 0.259 | 0.267 | 0.139 |
| 0.70 | 0.619 | 1.43 | 0.605 | 1.27 | 1.53 | 1.7 | 1.08 | 0.665 | 0.327 | 0.59 | 0.394 | 0.452 | 0.304 |
| 0.75 | 0.882 | 3.53 | 1.03 | 3.08 | 3.65 | 4.13 | 2.57 | 1.52 | 0.403 | 1.17 | 0.745 | 0.968 | 0.731 |
| 0.80 | 2.31 | 9.94 | 3.03 | 8.85 | 9.8 | 11.2 | 7.26 | 4.71 | 0.59 | 3.41 | 2.06 | 2.78 | 1.64 |
| 0.85 | 9.11 | 24 | 11.5 | 22.6 | 25.7 | 25.5 | 21 | 15.5 | 2.09 | 12.4 | 8.44 | 10.1 | 3.88 |

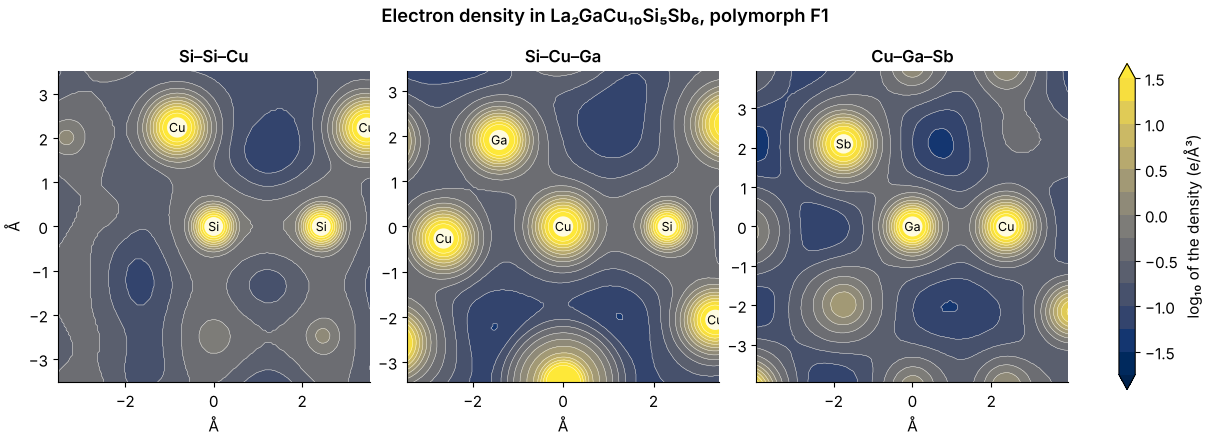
The density of all electrons in planes through Si–Si–Cu, Si–Cu–Ga and Cu–Ga–Sb, with contours a quarter of a decade apart. Atoms within 0.35 Å of a plane are labelled.

The electron localisation function, ELF, is near 1 where electrons pair, 0.5 in a uniform gas, and near 0 between closed shells. It was found from the smooth valence orbitals on a grid of 28×40×112 points, so it is only qualitative near a nucleus, and means nothing inside the cores. These are its values along the same lines.

| Share | Si–Si | Si–Sb | Cu–Si | Ga–Sb | Ga–Cu | Cu–Sb | Cu–Cu | Sb–Sb | La–Si | La–Sb | La–Ga | La–Cu | La–La |
| --- | --- | --- | --- | --- | --- | --- | --- | --- | --- | --- | --- | --- | --- |
| 0.25 | 0.81 | 0.59 | 0.14 | 0.19 | 0.15 | 0.17 | 0.17 | 0.32 | 0.87 | 0.88 | 0.88 | 0.88 | 0.77 |
| 0.30 | 0.89 | 0.69 | 0.21 | 0.20 | 0.23 | 0.20 | 0.20 | 0.36 | 0.79 | 0.79 | 0.81 | 0.83 | 0.43 |
| 0.35 | 0.92 | 0.74 | 0.23 | 0.23 | 0.25 | 0.19 | 0.18 | 0.32 | 0.53 | 0.54 | 0.60 | 0.65 | 0.14 |
| 0.40 | 0.94 | 0.73 | 0.25 | 0.39 | 0.30 | 0.24 | 0.18 | 0.31 | 0.21 | 0.24 | 0.29 | 0.34 | 0.07 |
| 0.45 | 0.94 | 0.70 | 0.37 | 0.55 | 0.40 | 0.39 | 0.23 | 0.32 | 0.11 | 0.16 | 0.13 | 0.16 | 0.07 |
| 0.50 | 0.94 | 0.63 | 0.54 | 0.60 | 0.41 | 0.51 | 0.26 | 0.32 | 0.14 | 0.27 | 0.14 | 0.14 | 0.09 |
| 0.55 | 0.94 | 0.52 | 0.68 | 0.57 | 0.30 | 0.53 | 0.24 | 0.34 | 0.30 | 0.50 | 0.26 | 0.19 | 0.07 |
| 0.60 | 0.94 | 0.44 | 0.74 | 0.50 | 0.21 | 0.52 | 0.19 | 0.34 | 0.50 | 0.62 | 0.41 | 0.26 | 0.07 |
| 0.65 | 0.93 | 0.42 | 0.74 | 0.47 | 0.21 | 0.50 | 0.19 | 0.33 | 0.63 | 0.56 | 0.40 | 0.25 | 0.14 |
| 0.70 | 0.89 | 0.36 | 0.69 | 0.41 | 0.21 | 0.41 | 0.21 | 0.37 | 0.67 | 0.52 | 0.27 | 0.22 | 0.44 |
| 0.75 | 0.81 | 0.22 | 0.56 | 0.27 | 0.15 | 0.24 | 0.18 | 0.33 | 0.64 | 0.46 | 0.23 | 0.24 | 0.77 |

| Pair | Mean ELF where the density is least |
| --- | --- |
| Si–Si | 0.83 |
| Si–Sb | 0.70 |
| Cu–Si | 0.52 |
| Ga–Sb | 0.57 |
| Ga–Cu | 0.36 |
| Cu–Sb | 0.37 |
| Cu–Cu | 0.26 |
| Sb–Sb | 0.32 |
| La–Si | 0.14 |
| La–Sb | 0.16 |
| La–Ga | 0.16 |
| La–Cu | 0.13 |
| La–La | 0.08 |

Only the outer shell of Si counts in this ELF, which raises it beside that element even where a bond is ionic. A high value there doesn't show covalent bonding.

Its maxima above 0.6 that lie over 0.45 Å from every nucleus mark bonding pairs, lone pairs, or the closed outer shell of an anion or a cation. One this close to a heavy atom can lie inside its core. In a void with almost no density the function is unreliable. This is the highest beside each site.

| Nearest site | ELF | Fractional position | Distance (Å) | Next nearest | Its distance (Å) |
| --- | --- | --- | --- | --- | --- |
| Si1 | 0.94 | 0.036 0.050 0.625 | 1.21 | Si2 | 1.24 |
| Si5 | 0.94 | 0.500 0.025 0.536 | 1.11 | Si4 | 1.33 |
| La1 | 0.89 | 0.036 0.100 0.946 | 0.77 | Si3 | 2.70 |
| La2 | 0.89 | 0.143 0.300 0.107 | 0.75 | Cu5 | 2.48 |
| Si3 | 0.81 | 0.500 0.975 0.000 | 0.85 | Cu4 | 1.62 |
| Si4 | 0.81 | 0.321 0.675 0.509 | 0.90 | Cu9 | 1.76 |
| Si2 | 0.79 | 0.107 0.800 0.589 | 1.05 | Si4 | 1.49 |
| Sb1 | 0.74 | 0.571 0.175 0.839 | 1.43 | La1 | 2.42 |
| Sb4 | 0.71 | 0.179 0.375 0.830 | 1.41 | La1 | 2.26 |
| Sb6 | 0.69 | 0.679 0.350 0.920 | 1.41 | La1 | 2.57 |
| Sb3 | 0.64 | 0.786 0.575 0.188 | 1.35 | Ga | 2.10 |
| Sb2 | 0.62 | 0.036 0.375 0.286 | 1.38 | Ga | 1.54 |

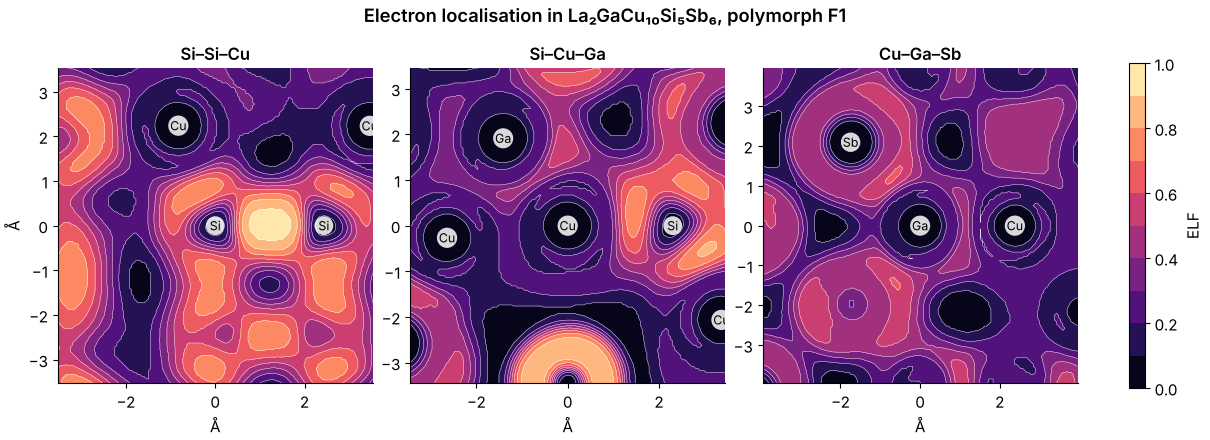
The electron localisation function of the valence electrons in planes through Si–Si–Cu, Si–Cu–Ga and Cu–Ga–Sb. Atoms within 0.35 Å of a plane are labelled, and values inside their cores mean nothing. Any specks or ragged edges where the density is low are numerical noise.

VASP averages an electron's electrostatic energy in the smooth density over a small sphere round each nucleus. Between atoms of one element, a lower energy tends to bind the core electrons more tightly. It isn't a core level, which also feels exchange and correlation, and the true shape of the atom's own shells inside its sphere. So calculated core levels can split by more or less. These are VASP's values in eV, with the atoms in order of atomic number.

```
 average (electrostatic) potential at core
       1 -85.3443       2 -85.4186       3 -85.1013       4 -85.3004       5 -85.5159
       6 -58.6180       7 -58.5224       8 -58.5074       9 -58.3731      10 -58.3595
      11 -58.6344      12 -58.3868      13 -58.4536      14 -58.6830      15 -58.3847
      16-114.1356      17 -84.9960      18 -85.2849      19 -85.2481      20 -84.9814
      21 -85.4926      22 -85.0200      23-131.3679      24-131.4739
```

| Site | Energy at the core (eV) | Below the element's mean (eV) | Madelung potential of the Bader charges (V) |
| --- | --- | --- | --- |
| La1 | -131.368 | -0.05 | -7.21 |
| La2 | -131.474 | +0.05 | -7.45 |
| Ga | -114.136 | 0.00 | -0.13 |
| Si1 | -85.344 | +0.01 | -3.12 |
| Si2 | -85.419 | +0.08 | -2.89 |
| Si3 | -85.101 | -0.23 | +4.15 |
| Si4 | -85.300 | -0.04 | -2.73 |
| Si5 | -85.516 | +0.18 | -2.48 |
| Cu1 | -58.618 | +0.13 | -1.98 |
| Cu2 | -58.522 | +0.03 | -1.54 |
| Cu3 | -58.507 | +0.02 | -1.61 |
| Cu4 | -58.373 | -0.12 | +3.09 |
| Cu5 | -58.359 | -0.13 | +2.49 |
| Cu6 | -58.634 | +0.14 | +3.37 |
| Cu7 | -58.387 | -0.11 | -1.52 |
| Cu8 | -58.454 | -0.04 | -2.01 |
| Cu9 | -58.683 | +0.19 | -1.76 |
| Cu10 | -58.385 | -0.11 | +0.26 |
| Sb1 | -84.996 | -0.17 | +1.52 |
| Sb2 | -85.285 | +0.11 | -0.84 |
| Sb3 | -85.248 | +0.08 | +2.72 |
| Sb4 | -84.981 | -0.19 | +2.03 |
| Sb5 | -85.493 | +0.32 | -3.61 |
| Sb6 | -85.020 | -0.15 | +7.76 |

The Madelung potentials are Ewald sums over point charges at the other nuclei. A higher one binds electrons more tightly, but it leaves out the atom's own charge and the shapes of its neighbours, so it need not follow small shifts. Their energy, E = ½ Σ qV, is -0.69 eV per atom with the Bader charges.
